# Bound pairs of defects: K2Tl2Ag2Sn9Au3Cl27, polymorph S6

The nominal charges in K2Tl2Ag2Sn9Au3Cl27 are K +1, Tl +1, Ag +1, Sn +2, Au +1 and Cl -1.

Defects of opposite charge attract, and two antisites that undo each other can sit side by side. So the cheapest neutral exchanges or pairs of vacancies were put in one cell and relaxed, the first on its chosen site and the second on the nearest site of its kind. A vacancy near its own interstitial wasn't tried. Such a pair may heal, but where it doesn't it can be much cheaper than the two apart. Such a cell is neutral, but its dipole still meets its images. That is taken away as for two point charges, of the size that the two have when apart, in the static permittivity, and half of it joins the error bar, taken at their nominal charges if those are larger.

The supercell of 90 atoms, the settings of VASP's r²SCAN+rVV10, the formation energy and the crystal's chemical potentials are those of the native point defects. There the perfect cell's energy was −1470.9665 eV, and HSE06's band edges gave E_v = 1.057 eV and a gap of 2.93 eV.

## The K-on-Tl antisite with the Tl-on-K antisite

The two sites are 5.18 Å apart in the perfect crystal. VASP printed this energy after each step of the relaxation, in eV, and then these last iterations.

```
   1 F= -.14709307E+04 E0= -.14709307E+04  d E =-.378904E-32
   1 F= -.14709586E+04 E0= -.14709586E+04  d E =-.147096E+04
   2 F= -.14709664E+04 E0= -.14709664E+04  d E =-.147097E+04
   3 F= -.14709681E+04 E0= -.14709681E+04  d E =-.147097E+04
   4 F= -.14709693E+04 E0= -.14709693E+04  d E =-.147097E+04
   1 F= -.14709691E+04 E0= -.14709691E+04  d E =-.141776E-17

       N       E                     dE             d eps       ncg     rms          rms(c)
...
DAV:   2    -0.147098429512E+04    0.10293E+00   -0.50553E-01   952   0.124E+00    0.190E+00
DAV:   3    -0.147096599158E+04    0.18304E-01   -0.13994E-01   984   0.609E-01    0.930E-01
DAV:   4    -0.147096948777E+04   -0.34962E-02   -0.57262E-02  1112   0.399E-01    0.495E-01
DAV:   5    -0.147096948495E+04    0.28219E-05   -0.68990E-03   872   0.142E-01    0.319E-01
DAV:   6    -0.147096911687E+04    0.36808E-03   -0.21905E-03   920   0.745E-02    0.128E-01
DAV:   7    -0.147096906820E+04    0.48672E-04   -0.38847E-04   528   0.346E-02
   1 F= -.14709691E+04 E0= -.14709691E+04  d E =-.141776E-17

  free  energy   TOTEN  =     -1470.96906820 eV
  energy  without entropy=    -1470.96906820  energy(sigma->0) =    -1470.96906820
```

With the other k-point the same atoms gave this.

```
   1 F= -.14709783E+04 E0= -.14709783E+04  d E =-.147162E-24
```

Among the native defects, the two relaxed states gave these values.

| State | E_defect − E_perfect (eV) | Far atoms' constant (V) | E_corr (eV) | E_f against the pure elements, at E_F = 0 (eV) |
|---|---|---|---|---|
| K-on-Tl antisite at 0 | 44.882 | 0.000 | 0.000 | −2.23 |
| Tl-on-K antisite at 0 | −44.885 | 0.000 | 0.000 | 2.22 |

The pair's cell lies −1470.9691 − (−1470.9665) = −0.003 eV from the perfect one, and its largest force ended at 0.043 eV/Å. The relaxation and the second sampling of k took 17 min of wall time on 16 CPU cores. Far apart the two are cheapest at charges 0 and 0, where they cost (44.882) + (0.000) + (−44.885) + (0.000) = −0.003 eV, counting each one's difference and its correction. Their binding energy is −0.003 − (−0.003) = 0.00 ± 0.01 eV, where a positive value means that they attract. The error bar covers the k-points, the corrections and the three relaxations, and leaves out strain between images and the functional. An exchange adds and removes nothing, so the pair costs 0.00 eV under any conditions.

## The Ag-on-K antisite with the K-on-Ag antisite

The two sites are 5.10 Å apart in the perfect crystal. VASP printed this energy after each step of the relaxation, in eV, and then these last iterations.

```
   1 F= -.14687472E+04 E0= -.14687472E+04  d E =-.167398E-20
   1 F= -.14698343E+04 E0= -.14698343E+04  d E =-.146983E+04
   2 F= -.14702212E+04 E0= -.14702212E+04  d E =-.147022E+04
   3 F= -.14703394E+04 E0= -.14703394E+04  d E =-.147034E+04
   4 F= -.14704036E+04 E0= -.14704036E+04  d E =-.147040E+04
   5 F= -.14704660E+04 E0= -.14704660E+04  d E =-.147047E+04
   6 F= -.14705190E+04 E0= -.14705190E+04  d E =-.147052E+04
   7 F= -.14705599E+04 E0= -.14705599E+04  d E =-.147056E+04
   8 F= -.14705873E+04 E0= -.14705873E+04  d E =-.147059E+04
   9 F= -.14706091E+04 E0= -.14706091E+04  d E =-.147061E+04
  10 F= -.14706276E+04 E0= -.14706276E+04  d E =-.147063E+04
  11 F= -.14706408E+04 E0= -.14706408E+04  d E =-.147064E+04
  12 F= -.14706496E+04 E0= -.14706496E+04  d E =-.147065E+04
  13 F= -.14706549E+04 E0= -.14706549E+04  d E =-.147065E+04
  14 F= -.14706584E+04 E0= -.14706584E+04  d E =-.147066E+04
  15 F= -.14706622E+04 E0= -.14706622E+04  d E =-.147066E+04
  16 F= -.14706637E+04 E0= -.14706637E+04  d E =-.147066E+04
  17 F= -.14706659E+04 E0= -.14706659E+04  d E =-.147067E+04
  18 F= -.14706656E+04 E0= -.14706656E+04  d E =-.147067E+04
   1 F= -.14706672E+04 E0= -.14706672E+04  d E =-.903428E-33
   1 F= -.14705762E+04 E0= -.14705762E+04  d E =-.174374E-11
   1 F= -.14706672E+04 E0= -.14706672E+04  d E =-.369532E-11

       N       E                     dE             d eps       ncg     rms          rms(c)
...
DAV:   8    -0.147067204629E+04    0.13467E-01   -0.60146E-02  1024   0.549E-01    0.141E+00
DAV:   9    -0.147066495606E+04    0.70902E-02   -0.91692E-02   928   0.492E-01    0.564E-01
DAV:  10    -0.147066785370E+04   -0.28976E-02   -0.29735E-02   944   0.288E-01    0.359E-01
DAV:  11    -0.147066722245E+04    0.63125E-03   -0.27766E-03   800   0.118E-01    0.219E-01
DAV:  12    -0.147066732882E+04   -0.10637E-03   -0.53972E-03   776   0.104E-01    0.198E-01
DAV:  13    -0.147066717990E+04    0.14891E-03   -0.56747E-04   600   0.698E-02
   1 F= -.14706672E+04 E0= -.14706672E+04  d E =-.369532E-11

  free  energy   TOTEN  =     -1470.66717990 eV
  energy  without entropy=    -1470.66717990  energy(sigma->0) =    -1470.66717990
```

With the other k-point the same atoms gave this.

```
   1 F= -.14706722E+04 E0= -.14706722E+04  d E =-.251854E-26
```

Among the native defects, the two relaxed states gave these values.

| State | E_defect − E_perfect (eV) | Far atoms' constant (V) | E_corr (eV) | E_f against the pure elements, at E_F = 0 (eV) |
|---|---|---|---|---|
| Ag-on-K antisite at 0 | −11.653 | 0.000 | 0.000 | 3.68 |
| K-on-Ag antisite at 0 | 11.858 | 0.000 | 0.000 | −3.48 |

The pair's cell lies −1470.6672 − (−1470.9665) = 0.299 eV from the perfect one, and its largest force ended at 0.064 eV/Å. The relaxation and the second sampling of k took 77 min of wall time on 16 CPU cores. Far apart the two are cheapest at charges 0 and 0, where they cost (−11.653) + (0.000) + (11.858) + (0.000) = 0.204 eV, counting each one's difference and its correction. Their binding energy is 0.204 − (0.299) = −0.09 ± 0.01 eV, where a positive value means that they attract. The error bar covers the k-points, the corrections and the three relaxations, and leaves out strain between images and the functional. An exchange adds and removes nothing, so the pair costs 0.30 eV under any conditions.

## The Ag-on-Tl antisite with the Tl-on-Ag antisite

The two sites are 3.99 Å apart in the perfect crystal. VASP printed this energy after each step of the relaxation, in eV, and then these last iterations.

```
   1 F= -.14681379E+04 E0= -.14681379E+04  d E =-.368353E-31
   1 F= -.14694344E+04 E0= -.14694344E+04  d E =-.146943E+04
   2 F= -.14700648E+04 E0= -.14700648E+04  d E =-.147006E+04
   3 F= -.14702482E+04 E0= -.14702482E+04  d E =-.147025E+04
   4 F= -.14703161E+04 E0= -.14703161E+04  d E =-.147032E+04
   5 F= -.14703763E+04 E0= -.14703763E+04  d E =-.147038E+04
   6 F= -.14704238E+04 E0= -.14704238E+04  d E =-.147042E+04
   7 F= -.14704635E+04 E0= -.14704635E+04  d E =-.147046E+04
   8 F= -.14704965E+04 E0= -.14704965E+04  d E =-.147050E+04
   9 F= -.14705148E+04 E0= -.14705148E+04  d E =-.147051E+04
  10 F= -.14705282E+04 E0= -.14705282E+04  d E =-.147053E+04
  11 F= -.14705434E+04 E0= -.14705434E+04  d E =-.147054E+04
  12 F= -.14705542E+04 E0= -.14705542E+04  d E =-.147055E+04
  13 F= -.14705622E+04 E0= -.14705622E+04  d E =-.147056E+04
  14 F= -.14705714E+04 E0= -.14705714E+04  d E =-.147057E+04
  15 F= -.14705779E+04 E0= -.14705779E+04  d E =-.147058E+04
  16 F= -.14705835E+04 E0= -.14705835E+04  d E =-.147058E+04
  17 F= -.14705888E+04 E0= -.14705888E+04  d E =-.147059E+04
  18 F= -.14705922E+04 E0= -.14705922E+04  d E =-.147059E+04
  19 F= -.14705937E+04 E0= -.14705937E+04  d E =-.147059E+04
  20 F= -.14705963E+04 E0= -.14705963E+04  d E =-.147060E+04
   1 F= -.14705977E+04 E0= -.14705977E+04  d E =-.254529E-29

       N       E                     dE             d eps       ncg     rms          rms(c)
...
DAV:   3    -0.147059166122E+04    0.10122E+00   -0.49119E-01   992   0.110E+00    0.125E+00
DAV:   4    -0.147059864003E+04   -0.69788E-02   -0.18350E-01  1112   0.714E-01    0.888E-01
DAV:   5    -0.147059943046E+04   -0.79043E-03   -0.16853E-02   920   0.220E-01    0.557E-01
DAV:   6    -0.147059809696E+04    0.13335E-02   -0.35433E-03   952   0.141E-01    0.277E-01
DAV:   7    -0.147059784760E+04    0.24936E-03   -0.31121E-03   800   0.861E-02    0.125E-01
DAV:   8    -0.147059774027E+04    0.10733E-03   -0.37250E-04   512   0.449E-02
   1 F= -.14705977E+04 E0= -.14705977E+04  d E =-.254529E-29

  free  energy   TOTEN  =     -1470.59774027 eV
  energy  without entropy=    -1470.59774027  energy(sigma->0) =    -1470.59774027
```

With the other k-point the same atoms gave this.

```
   1 F= -.14705953E+04 E0= -.14705953E+04  d E =-.892025E-22
```

Among the native defects, the two relaxed states gave these values.

| State | E_defect − E_perfect (eV) | Far atoms' constant (V) | E_corr (eV) | E_f against the pure elements, at E_F = 0 (eV) |
|---|---|---|---|---|
| Ag-on-Tl antisite at 0 | 33.254 | 0.000 | 0.000 | 1.48 |
| Tl-on-Ag antisite at 0 | −33.004 | 0.000 | 0.000 | −1.23 |

The pair's cell lies −1470.5977 − (−1470.9665) = 0.369 eV from the perfect one, and its largest force ended at 0.028 eV/Å. The relaxation and the second sampling of k took 55 min of wall time on 16 CPU cores. Far apart the two are cheapest at charges 0 and 0, where they cost (33.254) + (0.000) + (−33.004) + (0.000) = 0.250 eV, counting each one's difference and its correction. Their binding energy is 0.250 − (0.369) = −0.12 ± 0.01 eV, where a positive value means that they attract. The error bar covers the k-points, the corrections and the three relaxations, and leaves out strain between images and the functional. An exchange adds and removes nothing, so the pair costs 0.37 eV under any conditions.

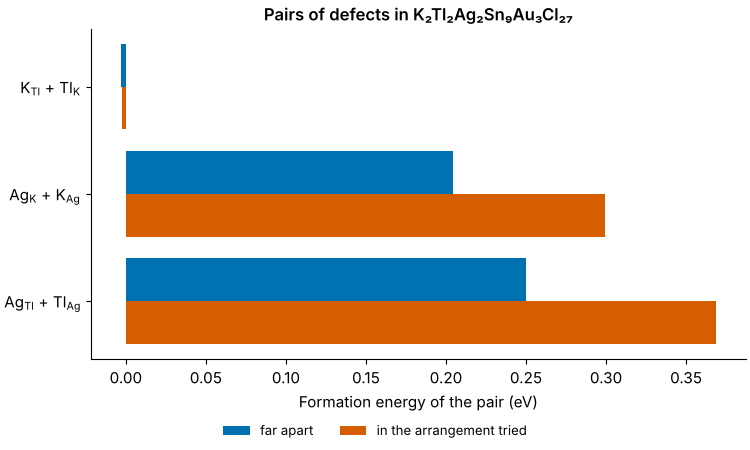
Each neutral pair's formation energy with its two defects far apart, and with the second on the nearest site of its kind to the first one's chosen site, which needn't be the closest pair in the crystal. The difference is their binding energy. A subscript is the site.

One arrangement of each pair was tried: the first defect on its chosen site, and the second on the nearest to that, which needn't be its own best. Another may bind more strongly.
